# Raman spectra of a single crystal: LiErAlPbBr9, polymorph F1

The nominal charges in LiErAlPbBr9 are Li +1, Er +3, Al +3, Pb +2 and Br -1.

The state of this polymorph that was run is F1-1.

The modes are from r²SCAN+rVV10, and the response to a field from r²SCAN, in our DFT code. The log of the vibrations tells of the 4f electrons.

A single crystal shows a mode's Raman tensor entry by entry. With the laser polarised along i and the analyser along j, a line's area goes as the square of the entry ij, summed over a degenerate mode's partners, times (ν₀ − ν)⁴ (n + 1)/ν, as in a powder. The tensors are those calculated for the Raman spectrum, in the Cartesian axes of the relaxed cell, and are printed in its log.

The largest area is that of the mode at 161 cm⁻¹ (A) in the geometry yy, where the squared entry is 3.1484 Å⁴/amu. With that as 100, at 532 nm and 300 K, the areas are:

| cm⁻¹ | Symmetry | xx | yy | zz | yz | xz | xy |
| --- | --- | --- | --- | --- | --- | --- | --- |
| 21.9 | A | 0.7 | 10.7 | 0.2 | 1.1 | 4.6 | 11.6 |
| 23.7 | A | 1.3 | 4.9 | 1.4 | 0.4 | 2.0 | 0.9 |
| 24.4 | A | 0.2 | 17.2 | 13.0 | 7.6 | 0.7 | 9.6 |
| 27.1 | A | 0.0 | 0.2 | 1.7 | 0.2 | 0.2 | 3.8 |
| 34.8 | A | 5.3 | 6.3 | 6.2 | 0.1 | 2.8 | 0.9 |
| 38.0 | A | 3.7 | 5.6 | 23.4 | 8.8 | 2.4 | 12.2 |
| 38.7 | A | 0.4 | 2.0 | 3.5 | 0.3 | 1.1 | 4.3 |
| 41.5 | A | 3.4 | 2.8 | 8.8 | 2.5 | 0.2 | 1.8 |
| 44.2 | A | 8.1 | 7.3 | 5.4 | 0.3 | 0.4 | 0.0 |
| 46.9 | A | 5.4 | 0.0 | 1.4 | 3.6 | 0.1 | 0.7 |
| 47.8 | A | 0.0 | 7.8 | 6.9 | 0.3 | 0.3 | 0.1 |
| 48.7 | A | 6.4 | 0.1 | 28.5 | 4.8 | 0.6 | 6.6 |
| 50.3 | A | 0.0 | 10.4 | 3.5 | 2.9 | 2.0 | 0.5 |
| 51.4 | A | 0.1 | 5.3 | 5.1 | 0.8 | 3.5 | 2.7 |
| 53.1 | A | 8.6 | 29.2 | 6.4 | 1.8 | 0.1 | 5.7 |
| 55.4 | A | 4.9 | 0.1 | 3.5 | 0.2 | 14.5 | 1.3 |
| 58.2 | A | 7.1 | 0.1 | 0.1 | 3.2 | 5.3 | 0.7 |
| 59.8 | A | 9.5 | 0.3 | 0.0 | 10.9 | 0.5 | 7.1 |
| 60.2 | A | 2.1 | 28.2 | 1.3 | 0.9 | 0.5 | 4.2 |
| 62.6 | A | 0.0 | 2.1 | 0.4 | 5.0 | 1.3 | 4.6 |
| 64.8 | A | 2.4 | 12.0 | 2.1 | 0.2 | 0.0 | 1.3 |
| 65.7 | A | 1.8 | 3.4 | 2.1 | 0.1 | 0.6 | 1.1 |
| 66.9 | A | 5.0 | 0.3 | 0.3 | 0.8 | 7.9 | 2.7 |
| 67.9 | A | 8.5 | 12.7 | 3.0 | 0.6 | 0.1 | 2.1 |
| 71.8 | A | 0.8 | 18.4 | 8.4 | 4.9 | 3.9 | 4.1 |
| 73.7 | A | 59.4 | 13.0 | 36.7 | 44.5 | 0.2 | 17.0 |
| 74.9 | A | 0.0 | 0.2 | 3.5 | 0.3 | 1.8 | 0.0 |
| 76.5 | A | 0.7 | 3.7 | 9.5 | 15.7 | 0.2 | 0.1 |
| 76.7 | A | 0.1 | 2.8 | 0.1 | 1.4 | 2.1 | 0.6 |
| 78.5 | A | 1.4 | 2.3 | 1.5 | 0.1 | 1.3 | 0.4 |
| 85.3 | A | 0.2 | 0.1 | 2.6 | 5.7 | 0.0 | 2.7 |
| 86.2 | A | 1.7 | 0.1 | 3.2 | 2.5 | 0.0 | 0.3 |
| 89.0 | A | 0.4 | 4.9 | 0.0 | 0.3 | 3.5 | 1.1 |
| 89.8 | A | 0.1 | 0.3 | 2.6 | 8.8 | 4.3 | 1.8 |
| 94.7 | A | 0.0 | 8.0 | 7.9 | 0.5 | 2.5 | 0.1 |
| 95.4 | A | 0.1 | 0.6 | 0.1 | 0.0 | 4.2 | 0.3 |
| 104.6 | A | 2.7 | 11.3 | 15.8 | 9.1 | 0.1 | 3.7 |
| 106.9 | A | 0.6 | 0.9 | 30.2 | 10.2 | 0.2 | 2.3 |
| 108.5 | A | 2.0 | 2.7 | 2.6 | 13.2 | 0.0 | 0.2 |
| 109.7 | A | 2.6 | 5.7 | 0.8 | 5.8 | 1.3 | 0.0 |
| 113.8 | A | 6.8 | 4.8 | 15.7 | 0.1 | 0.2 | 0.2 |
| 115.3 | A | 5.0 | 14.2 | 0.1 | 0.8 | 0.7 | 0.2 |
| 117.0 | A | 2.2 | 23.8 | 0.2 | 1.7 | 4.0 | 3.5 |
| 119.6 | A | 1.3 | 0.1 | 3.2 | 6.6 | 1.5 | 6.6 |
| 121.8 | A | 0.1 | 2.7 | 2.9 | 5.5 | 1.7 | 3.4 |
| 124.1 | A | 0.1 | 4.5 | 11.6 | 0.5 | 1.8 | 3.4 |
| 128.7 | A | 1.2 | 1.4 | 0.2 | 0.0 | 0.1 | 0.4 |
| 130.8 | A | 0.1 | 0.2 | 0.3 | 0.0 | 0.1 | 1.0 |
| 133.1 | A | 0.0 | 7.2 | 7.0 | 1.3 | 2.9 | 2.0 |
| 136.0 | A | 0.1 | 0.0 | 4.3 | 0.0 | 1.8 | 0.4 |
| 138.8 | A | 6.5 | 6.7 | 4.7 | 0.0 | 0.1 | 0.0 |
| 139.6 | A | 14.0 | 31.7 | 9.7 | 3.7 | 0.4 | 2.7 |
| 150.0 | A | 0.1 | 1.0 | 0.1 | 0.1 | 1.0 | 0.1 |
| 156.3 | A | 2.3 | 5.2 | 3.9 | 0.7 | 0.1 | 1.1 |
| 158.0 | A | 38.3 | 30.8 | 50.8 | 0.3 | 0.5 | 2.7 |
| 160.7 | A | 14.0 | 100.0 | 56.4 | 8.0 | 0.3 | 0.2 |
| 164.6 | A | 1.7 | 1.7 | 0.7 | 0.1 | 0.2 | 0.5 |
| 169.7 | A | 2.5 | 1.9 | 0.9 | 0.8 | 0.1 | 1.3 |
| 174.6 | A | 1.8 | 2.2 | 1.2 | 0.8 | 2.5 | 0.2 |
| 177.0 | A | 1.7 | 2.5 | 6.1 | 5.8 | 1.8 | 0.7 |
| 179.4 | A | 3.4 | 5.1 | 2.4 | 0.0 | 0.1 | 0.1 |
| 186.3 | A | 0.1 | 1.0 | 8.4 | 0.7 | 0.9 | 0.8 |
| 195.2 | A | 0.1 | 1.7 | 0.4 | 0.2 | 0.0 | 0.1 |
| 206.7 | A | 23.3 | 58.3 | 46.0 | 0.5 | 0.0 | 0.3 |
| 208.4 | A | 12.4 | 40.0 | 25.8 | 0.3 | 0.0 | 0.3 |
| 230.2 | A | 1.9 | 2.8 | 7.8 | 0.0 | 1.0 | 1.1 |
| 250.0 | A | 0.2 | 2.9 | 1.6 | 0.4 | 0.0 | 0.7 |
| 264.6 | A | 0.0 | 1.3 | 0.3 | 0.5 | 0.0 | 0.1 |
| 270.1 | A | 0.1 | 0.0 | 3.4 | 0.0 | 0.2 | 0.0 |
| 362.4 | A | 0.1 | 0.1 | 1.7 | 0.1 | 0.2 | 0.1 |
| 378.0 | A | 0.4 | 0.5 | 4.2 | 0.0 | 0.3 | 0.0 |
| 392.6 | A | 0.2 | 0.0 | 2.6 | 0.9 | 0.3 | 0.9 |
| 398.2 | A | 0.0 | 0.1 | 0.1 | 0.1 | 0.1 | 0.0 |
| 422.1 | A | 0.1 | 1.9 | 2.2 | 0.5 | 0.0 | 0.4 |
| 432.0 | A | 0.8 | 3.1 | 2.0 | 1.1 | 0.0 | 0.1 |

The polar modes' values are for transverse waves, and a geometry that makes a longitudinal or an oblique wave would shift them.

The Raman tensors are static ones, which hold for a laser well below the crystal's electronic transitions. The laser's 2.33 eV is 1.74 eV below the smallest calculated gap. The 4f levels of Er are in the core, so the gaps and the tensors leave out their transitions. Any that lie near or below the laser's energy could add resonance, luminescence or electronic Raman lines to a measured spectrum.

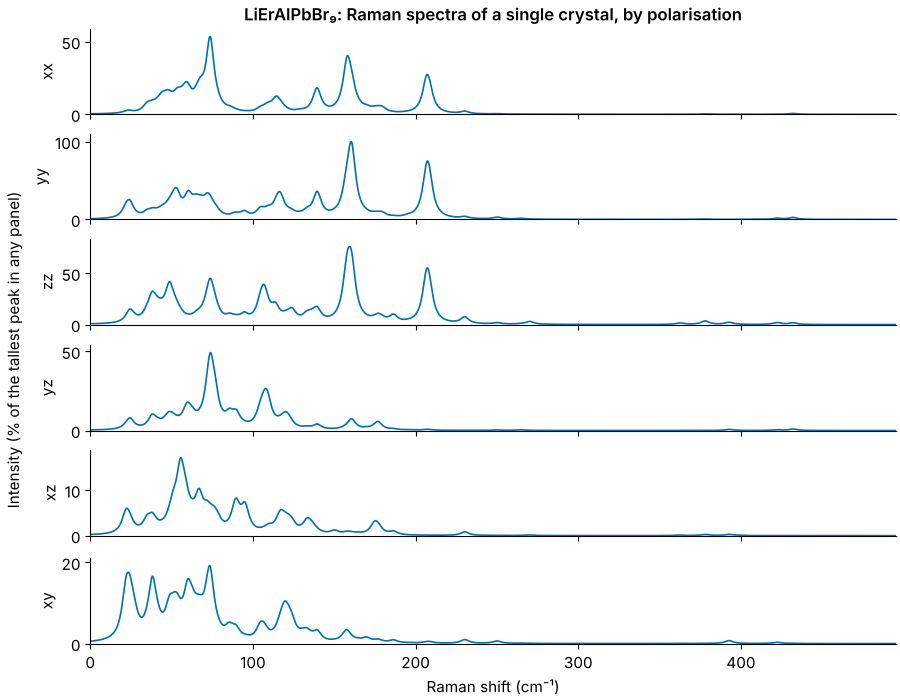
The Raman spectra of a single crystal of polymorph F1 of LiErAlPbBr9 at 532 nm and 300 K, with resonance left out. Each panel's two letters are the Cartesian axes along which the incoming and the scattered light are polarised, and each has its own scale. Lines are drawn 6 cm⁻¹ wide.
